# The search for the structures of NaTi3Al3Br4Cl18

The nominal charges in NaTi3Al3Br4Cl18 are Na +1, Ti +4, Al +3, Br -1 and Cl -1. A search relaxed 34402 starts, in cells of up to 58 atoms, and found 4123 distinct states, numbered from the lowest. These energies come from a learned interatomic potential, not from DFT, and are for static structures at zero pressure. They are in meV per atom above the lowest state. A structure is given by its space group, its conventional cell in Å and degrees, and one atom of each site, with its Wyckoff position and fractional coordinates. Wave vectors and meshes refer to the primitive cell that was calculated, which isn't always the one printed. An atom's neighbours are those within 1.2 times the distance of its nearest, with each distance scaled by the two atoms' covalent radii, and any within the sum of those radii.

## The course of the search

Of the states, 1450 lie within 5 meV/atom of the lowest, 2266 within 10, 3138 within 25, 3452 within 50 and 3802 within 100. After the first search, 3 more lineages each began from starts of their own, and then all were merged. Before the merger the first search ended at +8.9 meV/atom, and the others at +1.9, +2.2 and 0.0. No start reached the lowest state directly: it came from changing or reordering another, so a lower state may well exist. Within 50 meV/atom of it, starts reached 3440 states, 2818 of them only once and 65 twice. By the Chao1 estimate about 60139 more in that range were missed.

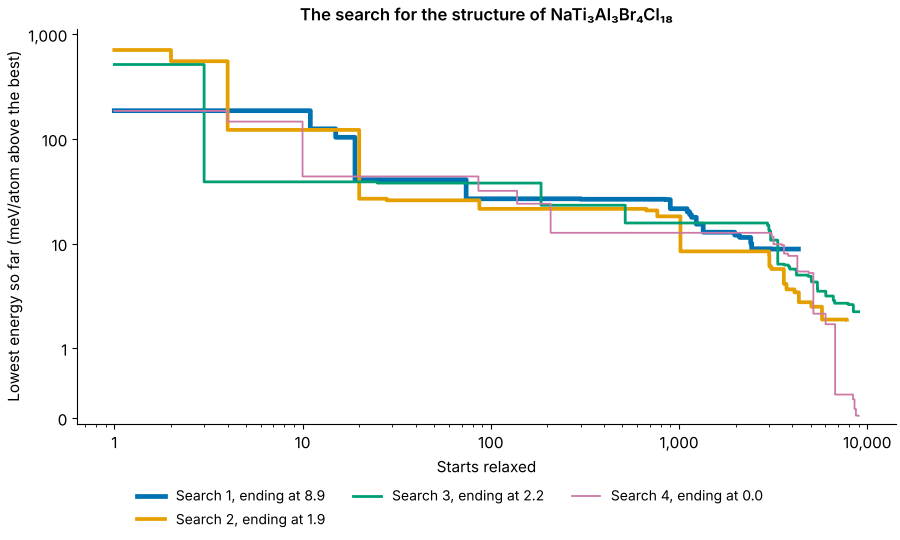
The lowest energy against the number of starts in 4 independent searches, which ended at 8.9, 1.9, 2.2 and 0.0 meV/atom above the lowest state. They were then merged, and 3,960 more starts, not shown, found nothing lower. The energy axis is linear up to 1 meV/atom and logarithmic above.

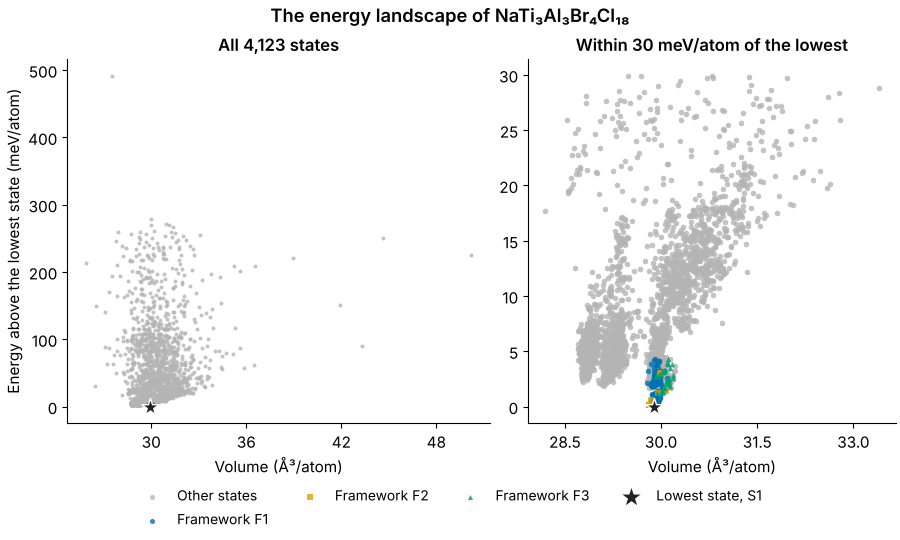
The energy and volume of the 4,123 states that the search relaxed fully, of which 3,221 lie within 30 meV/atom of the lowest. The lowest, S1, has space group P1 and 29.89 Å³/atom. Only the lower starts were followed to the end, so high states are under-counted. A framework's colour marks any state that loosely matches its geometry, in a cell of any size.

## The low-lying structures

S1, with 58 atoms in the cell that was calculated:
P1; a 9.287, b 13.029, c 14.473, α 96.0, β 94.8, γ 92.1
Na 0.597 0.866 0.006
Na 0.599 0.363 0.010
Ti 0.114 0.468 0.502
Ti 0.623 0.240 0.634
Ti 0.533 0.765 0.284
Ti 0.120 0.969 0.503
Ti 0.626 0.737 0.634
Ti 0.533 0.272 0.292
Al 0.931 0.804 0.102
Al 0.005 0.420 0.884
Al 0.358 0.087 0.897
Al 0.934 0.297 0.103
Al 0.007 0.920 0.881
Al 0.358 0.585 0.895
Br 0.018 0.536 0.370
Br 0.025 0.300 0.497
Br 0.657 0.902 0.373
Br 0.357 0.701 0.367
Br 0.043 0.067 0.631
Br 0.033 0.036 0.368
Br 0.028 0.801 0.498
Br 0.044 0.566 0.633
Cl 0.785 0.447 0.890
Cl 0.409 0.488 0.781
Cl 0.686 0.148 0.511
Cl 0.396 0.247 0.891
Cl 0.101 0.863 0.012
Cl 0.429 0.816 0.156
Cl 0.434 0.538 0.026
Cl 0.790 0.703 0.009
Cl 0.682 0.646 0.249
Cl 0.390 0.235 0.633
Cl 0.348 0.471 0.506
Cl 0.055 0.739 0.205
Cl 0.718 0.176 0.756
Cl 0.701 0.398 0.633
Cl 0.067 0.327 0.771
Cl 0.818 0.937 0.144
Cl 0.111 0.079 0.895
Cl 0.786 0.946 0.885
Cl 0.413 0.989 0.783
Cl 0.689 0.644 0.512
Cl 0.396 0.745 0.890
Cl 0.101 0.364 0.015
Cl 0.428 0.326 0.164
Cl 0.432 0.040 0.028
Cl 0.648 0.400 0.376
Cl 0.792 0.199 0.007
Cl 0.682 0.155 0.253
Cl 0.393 0.732 0.633
Cl 0.354 0.972 0.512
Cl 0.062 0.228 0.201
Cl 0.721 0.675 0.757
Cl 0.703 0.896 0.632
Cl 0.366 0.208 0.367
Cl 0.070 0.828 0.768
Cl 0.818 0.426 0.151
Cl 0.110 0.578 0.897
Na has 6 Cl at 2.74–2.92 Å; Ti has 4 Br/Cl at 2.16–2.32 Å; Al has 4 Cl at 2.07–2.30 Å.
Volume 29.89 Å³/atom. Energy 0.0 meV/atom.
By those neighbours, no two Na share an anion; no two Ti share an anion; the Al polyhedra share corners with one another and form isolated groups. All the bonds between cations and anions together form isolated groups and sheets.

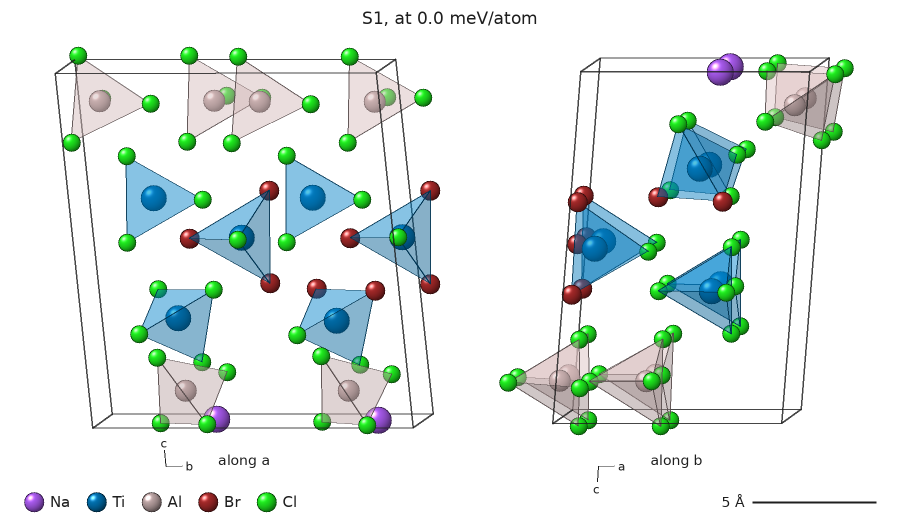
S1, at 0.0 meV/atom, seen along a (left) and along b (right), with its conventional cell outlined. Polyhedra are drawn round Ti and Al, and the bonds of Na are left out.

S2, with 58 atoms in the cell that was calculated:
P1; a 9.289, b 13.021, c 14.477, α 96.0, β 94.8, γ 92.1
Na 0.597 0.865 0.007
Na 0.600 0.364 0.009
Ti 0.116 0.469 0.502
Ti 0.625 0.239 0.635
Ti 0.527 0.763 0.287
Ti 0.116 0.968 0.503
Ti 0.623 0.738 0.633
Ti 0.539 0.273 0.289
Al 0.931 0.804 0.104
Al 0.006 0.421 0.883
Al 0.358 0.086 0.898
Al 0.934 0.297 0.101
Al 0.006 0.920 0.883
Al 0.358 0.585 0.895
Br 0.024 0.537 0.368
Br 0.026 0.300 0.496
Br 0.652 0.901 0.372
Br 0.043 0.066 0.632
Br 0.026 0.035 0.369
Br 0.025 0.800 0.498
Br 0.363 0.201 0.368
Br 0.042 0.566 0.631
Cl 0.785 0.448 0.889
Cl 0.410 0.488 0.780
Cl 0.690 0.146 0.513
Cl 0.396 0.246 0.892
Cl 0.100 0.862 0.013
Cl 0.426 0.814 0.157
Cl 0.434 0.538 0.025
Cl 0.790 0.702 0.011
Cl 0.676 0.644 0.252
Cl 0.391 0.233 0.634
Cl 0.350 0.472 0.508
Cl 0.055 0.739 0.207
Cl 0.719 0.176 0.758
Cl 0.701 0.397 0.633
Cl 0.360 0.705 0.365
Cl 0.067 0.327 0.770
Cl 0.816 0.936 0.145
Cl 0.111 0.079 0.897
Cl 0.785 0.945 0.886
Cl 0.412 0.989 0.784
Cl 0.685 0.646 0.510
Cl 0.396 0.746 0.889
Cl 0.101 0.364 0.013
Cl 0.432 0.325 0.162
Cl 0.432 0.039 0.029
Cl 0.650 0.401 0.376
Cl 0.792 0.200 0.006
Cl 0.692 0.157 0.252
Cl 0.390 0.733 0.633
Cl 0.350 0.970 0.510
Cl 0.064 0.226 0.197
Cl 0.719 0.675 0.756
Cl 0.701 0.896 0.632
Cl 0.070 0.827 0.770
Cl 0.820 0.426 0.151
Cl 0.111 0.579 0.895
Na has 6 Cl at 2.74–2.91 Å; Ti has 4 Br/Cl at 2.16–2.32 Å; Al has 4 Cl at 2.07–2.29 Å.
Volume 29.89 Å³/atom. Energy 0.0 meV/atom.
By those neighbours, no two Na share an anion; no two Ti share an anion; the Al polyhedra share corners with one another and form isolated groups. All the bonds between cations and anions together form isolated groups and sheets.

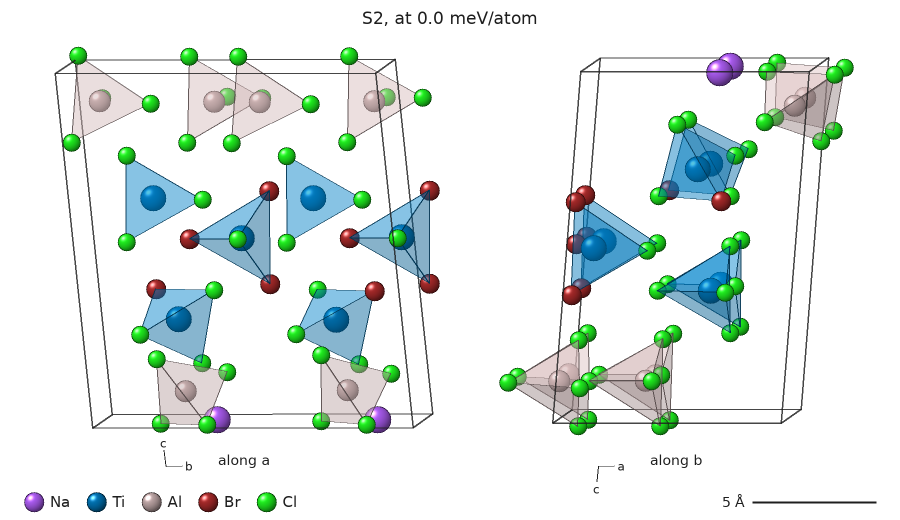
S2, at 0.0 meV/atom, seen along a (left) and along b (right), with its conventional cell outlined. Polyhedra are drawn round Ti and Al, and the bonds of Na are left out.

S3, with 29 atoms in the cell that was calculated:
P1; a 6.518, b 9.283, c 14.466, α 94.8, β 95.7, γ 92.1
Na 0.270 0.403 0.992
Ti 0.057 0.882 0.498
Ti 0.517 0.376 0.365
Ti 0.466 0.472 0.712
Al 0.395 0.069 0.897
Al 0.158 0.995 0.118
Al 0.826 0.643 0.104
Br 0.922 0.972 0.632
Br 0.393 0.972 0.503
Br 0.193 0.345 0.625
Br 0.863 0.957 0.369
Cl 0.105 0.216 0.113
Cl 0.019 0.590 0.218
Cl 0.699 0.313 0.488
Cl 0.506 0.605 0.109
Cl 0.274 0.900 0.987
Cl 0.362 0.574 0.840
Cl 0.922 0.568 0.973
Cl 0.597 0.210 0.990
Cl 0.703 0.323 0.748
Cl 0.527 0.610 0.367
Cl 0.050 0.647 0.490
Cl 0.527 0.943 0.795
Cl 0.645 0.282 0.243
Cl 0.200 0.298 0.366
Cl 0.585 0.638 0.633
Cl 0.342 0.933 0.231
Cl 0.132 0.182 0.854
Cl 0.841 0.891 0.104
Na has 6 Cl at 2.74–2.90 Å; Ti has 4 Br/Cl at 2.16–2.32 Å; Al has 4 Cl at 2.07–2.29 Å.
Volume 29.90 Å³/atom. Energy 0.0 meV/atom.
By those neighbours, no two Na share an anion; no two Ti share an anion; the Al polyhedra share corners with one another and form isolated groups. All the bonds between cations and anions together form isolated groups and sheets.

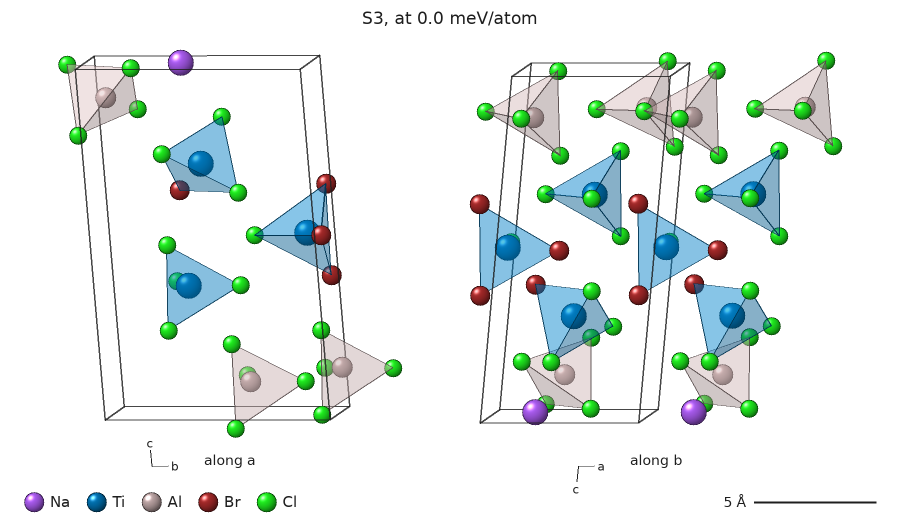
S3, at 0.0 meV/atom, seen along a (left) and along b (right), with its conventional cell outlined. Polyhedra are drawn round Ti and Al, and the bonds of Na are left out.

S4, with 29 atoms in the cell that was calculated:
P1; a 6.506, b 9.293, c 14.484, α 94.7, β 96.3, γ 92.0
Na 0.267 0.400 0.991
Ti 0.065 0.885 0.496
Ti 0.524 0.375 0.365
Ti 0.455 0.462 0.712
Al 0.398 0.066 0.897
Al 0.156 0.992 0.116
Al 0.825 0.641 0.103
Br 0.932 0.977 0.629
Br 0.402 0.975 0.501
Br 0.598 0.638 0.633
Br 0.868 0.956 0.366
Cl 0.104 0.213 0.112
Cl 0.020 0.587 0.217
Cl 0.712 0.311 0.487
Cl 0.504 0.602 0.108
Cl 0.268 0.898 0.985
Cl 0.351 0.568 0.839
Cl 0.918 0.565 0.972
Cl 0.197 0.352 0.625
Cl 0.595 0.207 0.993
Cl 0.687 0.309 0.748
Cl 0.535 0.608 0.366
Cl 0.059 0.650 0.491
Cl 0.537 0.938 0.799
Cl 0.646 0.279 0.242
Cl 0.207 0.298 0.368
Cl 0.344 0.930 0.229
Cl 0.138 0.181 0.849
Cl 0.839 0.888 0.103
Na has 6 Cl at 2.74–2.90 Å; Ti has 4 Br/Cl at 2.16–2.32 Å; Al has 4 Cl at 2.07–2.29 Å.
Volume 29.88 Å³/atom. Energy 0.0 meV/atom.
By those neighbours, no two Na share an anion; no two Ti share an anion; the Al polyhedra share corners with one another and form isolated groups. All the bonds between cations and anions together form isolated groups and sheets.

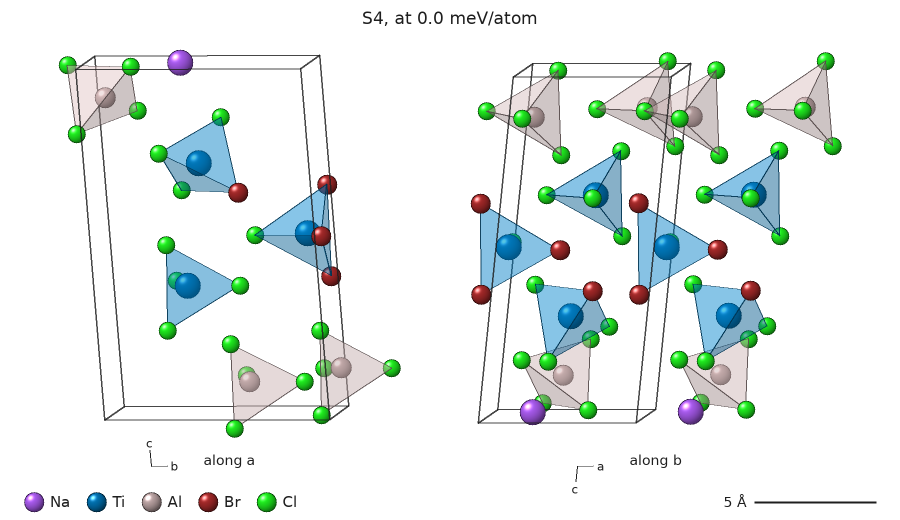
S4, at 0.0 meV/atom, seen along a (left) and along b (right), with its conventional cell outlined. Polyhedra are drawn round Ti and Al, and the bonds of Na are left out.

S5, with 58 atoms in the cell that was calculated:
P1; a 9.303, b 12.954, c 14.529, α 96.0, β 94.7, γ 92.1
Na 0.601 0.866 0.007
Na 0.602 0.365 0.009
Ti 0.116 0.970 0.503
Ti 0.626 0.738 0.634
Ti 0.533 0.765 0.284
Ti 0.115 0.463 0.505
Ti 0.629 0.240 0.633
Ti 0.539 0.274 0.288
Al 0.934 0.803 0.102
Al 0.010 0.920 0.882
Al 0.360 0.587 0.895
Al 0.936 0.296 0.100
Al 0.008 0.421 0.882
Al 0.361 0.088 0.896
Br 0.020 0.527 0.372
Br 0.025 0.801 0.496
Br 0.653 0.904 0.372
Br 0.358 0.698 0.366
Br 0.045 0.566 0.632
Br 0.025 0.040 0.372
Br 0.364 0.200 0.366
Br 0.046 0.067 0.633
Cl 0.789 0.946 0.885
Cl 0.415 0.990 0.783
Cl 0.689 0.645 0.512
Cl 0.400 0.748 0.889
Cl 0.103 0.863 0.012
Cl 0.430 0.816 0.156
Cl 0.436 0.539 0.025
Cl 0.792 0.702 0.009
Cl 0.686 0.648 0.250
Cl 0.393 0.733 0.633
Cl 0.350 0.971 0.508
Cl 0.058 0.736 0.203
Cl 0.721 0.676 0.756
Cl 0.702 0.898 0.632
Cl 0.073 0.827 0.769
Cl 0.821 0.936 0.145
Cl 0.113 0.580 0.895
Cl 0.788 0.448 0.888
Cl 0.412 0.490 0.780
Cl 0.696 0.150 0.511
Cl 0.034 0.304 0.506
Cl 0.399 0.248 0.890
Cl 0.103 0.364 0.012
Cl 0.432 0.327 0.161
Cl 0.435 0.041 0.027
Cl 0.647 0.403 0.375
Cl 0.794 0.200 0.004
Cl 0.693 0.159 0.250
Cl 0.396 0.233 0.632
Cl 0.349 0.469 0.509
Cl 0.065 0.224 0.195
Cl 0.723 0.177 0.755
Cl 0.704 0.401 0.633
Cl 0.070 0.328 0.770
Cl 0.823 0.426 0.150
Cl 0.114 0.080 0.896
Na has 6 Cl at 2.74–2.90 Å; Ti has 4 Br/Cl at 2.16–2.31 Å; Al has 4 Cl at 2.07–2.30 Å.
Volume 29.90 Å³/atom. Energy 0.0 meV/atom.
By those neighbours, no two Na share an anion; no two Ti share an anion; the Al polyhedra share corners with one another and form isolated groups. All the bonds between cations and anions together form isolated groups and sheets.

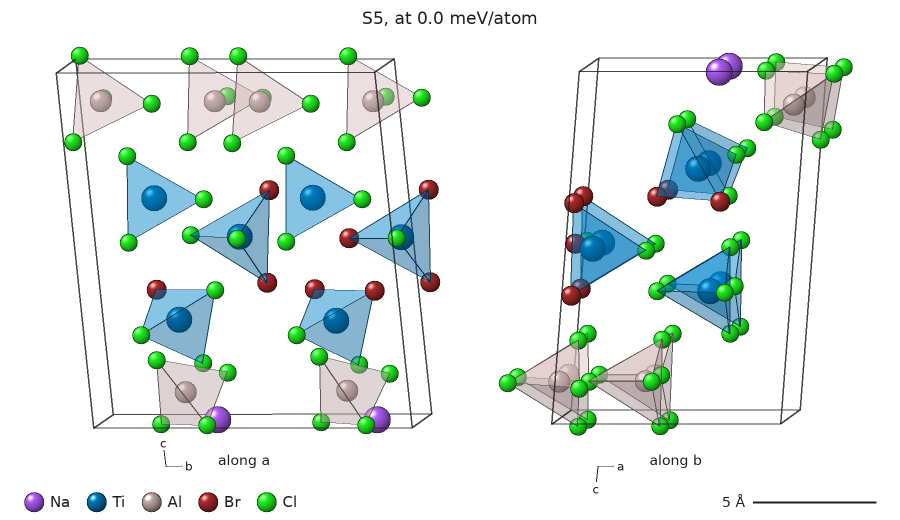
S5, at 0.0 meV/atom, seen along a (left) and along b (right), with its conventional cell outlined. Polyhedra are drawn round Ti and Al, and the bonds of Na are left out.

S6, with 58 atoms in the cell that was calculated:
P1; a 11.145, b 11.522, c 15.280, α 104.9, β 96.4, γ 110.3
Na 0.839 0.440 0.010
Na 0.339 0.939 0.009
Ti 0.225 0.340 0.503
Ti 0.263 0.891 0.635
Ti 0.104 0.641 0.289
Ti 0.733 0.848 0.507
Ti 0.767 0.392 0.635
Ti 0.609 0.143 0.286
Al 0.786 0.721 0.101
Al 0.517 0.525 0.883
Al 0.681 0.041 0.896
Al 0.284 0.218 0.103
Al 0.017 0.026 0.884
Al 0.182 0.542 0.897
Br 0.649 0.671 0.373
Br 0.436 0.461 0.496
Br 0.306 0.668 0.367
Br 0.728 0.772 0.634
Br 0.135 0.158 0.373
Br 0.454 0.107 0.375
Br 0.804 0.161 0.368
Br 0.228 0.274 0.634
Cl 0.103 0.892 0.888
Cl 0.196 0.609 0.784
Cl 0.258 0.954 0.513
Cl 0.498 0.897 0.891
Cl 0.093 0.196 0.014
Cl 0.041 0.471 0.162
Cl 0.257 0.691 0.028
Cl 0.965 0.611 0.376
Cl 0.907 0.699 0.006
Cl 0.123 0.814 0.250
Cl 0.385 0.781 0.632
Cl 0.108 0.458 0.508
Cl 0.340 0.399 0.203
Cl 0.341 0.063 0.757
Cl 0.065 0.768 0.634
Cl 0.523 0.593 0.770
Cl 0.737 0.558 0.150
Cl 0.812 0.925 0.897
Cl 0.603 0.390 0.888
Cl 0.695 0.108 0.782
Cl 0.767 0.456 0.513
Cl 0.933 0.966 0.508
Cl 0.999 0.398 0.892
Cl 0.592 0.694 0.013
Cl 0.545 0.976 0.157
Cl 0.756 0.191 0.026
Cl 0.407 0.200 0.009
Cl 0.633 0.320 0.252
Cl 0.889 0.281 0.635
Cl 0.613 0.961 0.512
Cl 0.842 0.905 0.197
Cl 0.842 0.564 0.757
Cl 0.568 0.270 0.633
Cl 0.023 0.095 0.771
Cl 0.231 0.052 0.148
Cl 0.312 0.425 0.897
Na has 6 Cl at 2.74–2.91 Å; Ti has 4 Br/Cl at 2.16–2.31 Å; Al has 4 Cl at 2.07–2.29 Å.
Volume 29.89 Å³/atom. Energy +0.1 meV/atom.
By those neighbours, no two Na share an anion; no two Ti share an anion; the Al polyhedra share corners with one another and form isolated groups. All the bonds between cations and anions together form isolated groups and sheets.

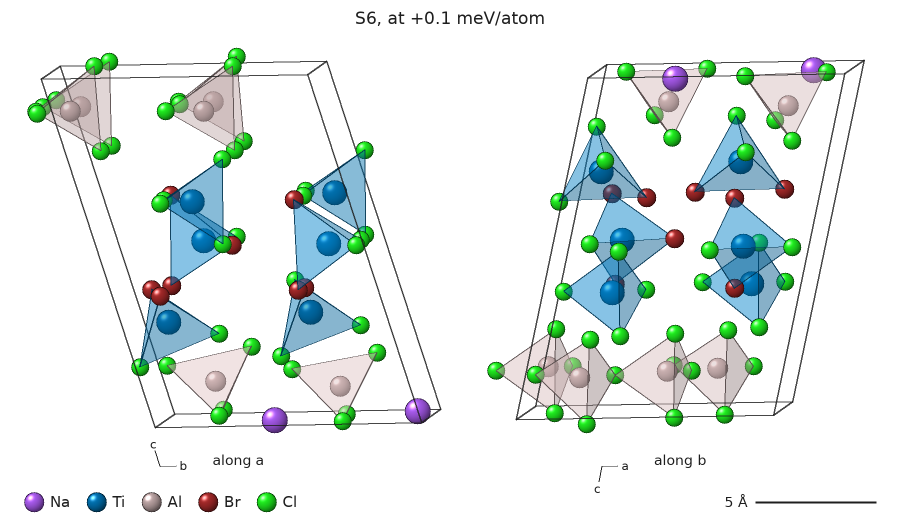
S6, at +0.1 meV/atom, seen along a (left) and along b (right), with its conventional cell outlined. Polyhedra are drawn round Ti and Al, and the bonds of Na are left out.

S7, with 58 atoms in the cell that was calculated:
P1; a 9.296, b 12.990, c 14.503, α 95.9, β 94.8, γ 91.9
Na 0.599 0.866 0.007
Na 0.601 0.365 0.009
Ti 0.119 0.968 0.506
Ti 0.628 0.737 0.635
Ti 0.533 0.766 0.285
Ti 0.113 0.470 0.506
Ti 0.626 0.241 0.635
Ti 0.540 0.274 0.289
Al 0.933 0.803 0.102
Al 0.009 0.920 0.882
Al 0.358 0.586 0.894
Al 0.937 0.298 0.101
Al 0.007 0.422 0.882
Al 0.359 0.087 0.897
Br 0.018 0.536 0.373
Br 0.030 0.799 0.503
Br 0.654 0.904 0.373
Br 0.358 0.700 0.367
Br 0.029 0.033 0.371
Br 0.026 0.300 0.499
Br 0.365 0.200 0.367
Br 0.045 0.067 0.633
Cl 0.788 0.946 0.886
Cl 0.414 0.990 0.784
Cl 0.692 0.645 0.513
Cl 0.399 0.747 0.889
Cl 0.103 0.862 0.013
Cl 0.429 0.817 0.156
Cl 0.433 0.538 0.024
Cl 0.792 0.702 0.009
Cl 0.685 0.648 0.250
Cl 0.395 0.731 0.635
Cl 0.354 0.971 0.513
Cl 0.057 0.736 0.204
Cl 0.724 0.675 0.758
Cl 0.703 0.896 0.633
Cl 0.047 0.561 0.628
Cl 0.072 0.827 0.770
Cl 0.820 0.936 0.146
Cl 0.111 0.580 0.893
Cl 0.786 0.448 0.888
Cl 0.411 0.490 0.779
Cl 0.691 0.148 0.514
Cl 0.397 0.248 0.892
Cl 0.102 0.365 0.013
Cl 0.434 0.325 0.161
Cl 0.434 0.040 0.028
Cl 0.646 0.404 0.376
Cl 0.794 0.200 0.006
Cl 0.696 0.159 0.253
Cl 0.393 0.235 0.634
Cl 0.347 0.472 0.509
Cl 0.067 0.227 0.197
Cl 0.721 0.178 0.758
Cl 0.703 0.399 0.633
Cl 0.068 0.328 0.769
Cl 0.822 0.427 0.151
Cl 0.112 0.079 0.896
Na has 6 Cl at 2.74–2.89 Å; Ti has 4 Br/Cl at 2.16–2.32 Å; Al has 4 Cl at 2.07–2.30 Å.
Volume 29.90 Å³/atom. Energy +0.1 meV/atom.
By those neighbours, no two Na share an anion; no two Ti share an anion; the Al polyhedra share corners with one another and form isolated groups. All the bonds between cations and anions together form isolated groups and sheets.

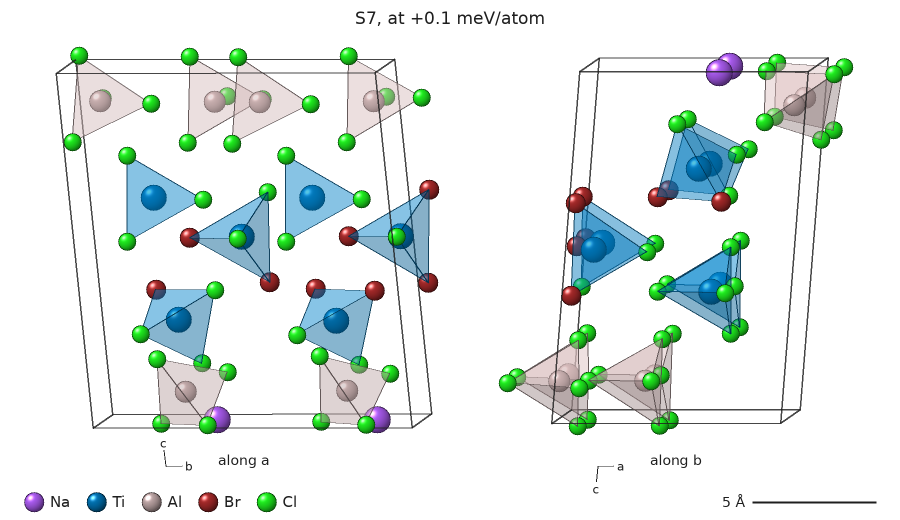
S7, at +0.1 meV/atom, seen along a (left) and along b (right), with its conventional cell outlined. Polyhedra are drawn round Ti and Al, and the bonds of Na are left out.

S8, with 58 atoms in the cell that was calculated:
P1; a 9.296, b 12.991, c 14.502, α 95.9, β 94.8, γ 91.9
Na 0.597 0.867 0.006
Na 0.601 0.365 0.009
Ti 0.115 0.468 0.505
Ti 0.626 0.239 0.636
Ti 0.532 0.766 0.284
Ti 0.114 0.970 0.507
Ti 0.626 0.739 0.635
Ti 0.538 0.274 0.289
Al 0.931 0.805 0.102
Al 0.007 0.421 0.883
Al 0.357 0.088 0.896
Al 0.935 0.297 0.102
Al 0.006 0.922 0.881
Al 0.358 0.586 0.895
Br 0.019 0.534 0.372
Br 0.027 0.299 0.502
Br 0.650 0.905 0.373
Br 0.356 0.699 0.366
Br 0.025 0.036 0.372
Br 0.025 0.801 0.500
Br 0.363 0.201 0.368
Br 0.044 0.567 0.634
Cl 0.786 0.448 0.889
Cl 0.410 0.490 0.781
Cl 0.692 0.147 0.514
Cl 0.398 0.248 0.892
Cl 0.100 0.865 0.012
Cl 0.428 0.816 0.155
Cl 0.435 0.539 0.025
Cl 0.791 0.704 0.009
Cl 0.685 0.649 0.250
Cl 0.393 0.233 0.635
Cl 0.349 0.472 0.509
Cl 0.056 0.738 0.203
Cl 0.722 0.177 0.758
Cl 0.701 0.398 0.633
Cl 0.044 0.062 0.627
Cl 0.068 0.327 0.771
Cl 0.817 0.937 0.145
Cl 0.110 0.081 0.893
Cl 0.785 0.947 0.885
Cl 0.413 0.991 0.783
Cl 0.689 0.646 0.512
Cl 0.396 0.747 0.890
Cl 0.102 0.364 0.014
Cl 0.432 0.326 0.162
Cl 0.430 0.041 0.028
Cl 0.646 0.404 0.376
Cl 0.793 0.200 0.006
Cl 0.693 0.159 0.253
Cl 0.393 0.734 0.634
Cl 0.348 0.972 0.513
Cl 0.065 0.225 0.198
Cl 0.721 0.676 0.757
Cl 0.702 0.898 0.632
Cl 0.070 0.829 0.768
Cl 0.821 0.427 0.151
Cl 0.111 0.580 0.896
Na has 6 Cl at 2.74–2.89 Å; Ti has 4 Br/Cl at 2.16–2.32 Å; Al has 4 Cl at 2.07–2.29 Å.
Volume 29.90 Å³/atom. Energy +0.1 meV/atom.
By those neighbours, no two Na share an anion; no two Ti share an anion; the Al polyhedra share corners with one another and form isolated groups. All the bonds between cations and anions together form isolated groups and sheets.

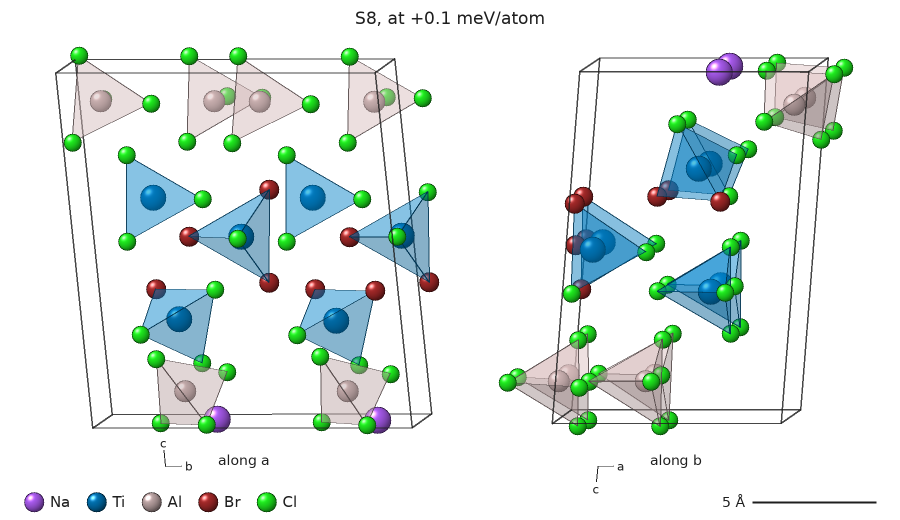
S8, at +0.1 meV/atom, seen along a (left) and along b (right), with its conventional cell outlined. Polyhedra are drawn round Ti and Al, and the bonds of Na are left out.

S9, with 58 atoms in the cell that was calculated:
P1; a 6.474, b 16.493, c 17.960, α 64.9, β 86.8, γ 85.1
Na 0.270 0.314 0.702
Na 0.303 0.805 0.201
Ti 0.065 0.310 0.192
Ti 0.523 0.638 0.003
Ti 0.475 0.419 0.869
Ti 0.024 0.816 0.702
Ti 0.514 0.128 0.505
Ti 0.335 0.868 0.422
Al 0.441 0.523 0.575
Al 0.178 0.444 0.436
Al 0.855 0.624 0.266
Al 0.367 0.026 0.087
Al 0.144 0.951 0.938
Al 0.818 0.132 0.768
Br 0.923 0.198 0.171
Br 0.400 0.262 0.236
Br 0.196 0.520 0.858
Br 0.620 0.373 0.995
Br 0.870 0.337 0.292
Br 0.363 0.771 0.741
Br 0.200 0.014 0.354
Br 0.067 0.774 0.475
Cl 0.097 0.841 0.051
Cl 0.038 0.592 0.182
Cl 0.705 0.614 0.908
Cl 0.533 0.645 0.245
Cl 0.253 0.066 0.957
Cl 0.369 0.300 0.860
Cl 0.923 0.235 0.795
Cl 0.613 0.399 0.605
Cl 0.704 0.481 0.772
Cl 0.543 0.517 0.117
Cl 0.066 0.432 0.078
Cl 0.477 0.143 0.081
Cl 0.645 0.748 0.019
Cl 0.203 0.672 0.966
Cl 0.358 0.418 0.349
Cl 0.180 0.502 0.655
Cl 0.860 0.501 0.390
Cl 0.121 0.337 0.550
Cl 0.885 0.707 0.689
Cl 0.007 0.101 0.685
Cl 0.694 0.092 0.416
Cl 0.496 0.151 0.745
Cl 0.300 0.559 0.449
Cl 0.512 0.830 0.332
Cl 0.969 0.725 0.294
Cl 0.594 0.919 0.104
Cl 0.510 0.015 0.624
Cl 0.021 0.933 0.584
Cl 0.614 0.633 0.550
Cl 0.653 0.238 0.515
Cl 0.198 0.168 0.464
Cl 0.537 0.861 0.516
Cl 0.851 0.849 0.794
Cl 0.332 0.928 0.852
Cl 0.109 0.976 0.166
Cl 0.827 0.007 0.891
Na has 6 Cl at 2.72–2.98 Å; Ti has 4 Br/Cl at 2.16–2.32 Å; Al has 4 Cl at 2.07–2.30 Å.
Volume 29.82 Å³/atom. Energy +0.1 meV/atom.
By those neighbours, no two Na share an anion; no two Ti share an anion; the Al polyhedra share corners with one another and form isolated groups. All the bonds between cations and anions together form isolated groups and sheets.

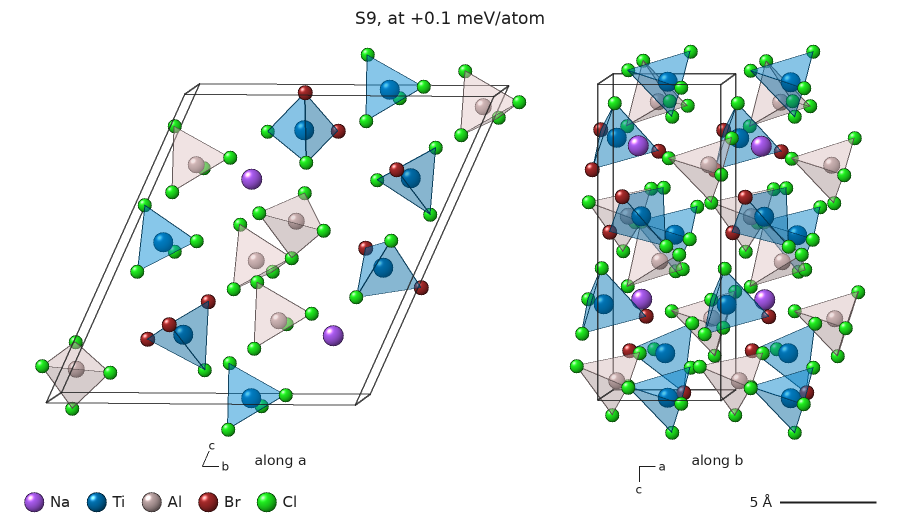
S9, at +0.1 meV/atom, seen along a (left) and along b (right), with its conventional cell outlined. Polyhedra are drawn round Ti and Al, and the bonds of Na are left out.

S10, with 58 atoms in the cell that was calculated:
P1; a 11.160, b 11.509, c 15.315, α 105.0, β 96.6, γ 110.3
Na 0.839 0.437 0.007
Na 0.340 0.940 0.008
Ti 0.226 0.339 0.504
Ti 0.263 0.889 0.635
Ti 0.111 0.643 0.284
Ti 0.734 0.845 0.510
Ti 0.766 0.392 0.636
Ti 0.607 0.140 0.286
Al 0.783 0.716 0.101
Al 0.517 0.525 0.881
Al 0.682 0.039 0.896
Al 0.287 0.220 0.100
Al 0.017 0.023 0.882
Al 0.182 0.540 0.895
Br 0.648 0.670 0.374
Br 0.437 0.461 0.498
Br 0.959 0.608 0.374
Br 0.310 0.668 0.365
Br 0.136 0.156 0.373
Br 0.455 0.102 0.375
Br 0.805 0.163 0.368
Br 0.228 0.271 0.633
Cl 0.104 0.889 0.888
Cl 0.195 0.607 0.781
Cl 0.258 0.952 0.513
Cl 0.498 0.896 0.890
Cl 0.093 0.194 0.011
Cl 0.047 0.474 0.156
Cl 0.258 0.691 0.025
Cl 0.907 0.699 0.008
Cl 0.130 0.817 0.247
Cl 0.386 0.779 0.632
Cl 0.109 0.456 0.509
Cl 0.344 0.405 0.197
Cl 0.341 0.062 0.756
Cl 0.065 0.766 0.634
Cl 0.731 0.773 0.628
Cl 0.523 0.594 0.769
Cl 0.730 0.548 0.145
Cl 0.812 0.922 0.894
Cl 0.603 0.390 0.885
Cl 0.696 0.107 0.782
Cl 0.764 0.456 0.514
Cl 0.933 0.963 0.509
Cl 0.999 0.396 0.890
Cl 0.593 0.694 0.012
Cl 0.545 0.973 0.157
Cl 0.759 0.189 0.026
Cl 0.408 0.199 0.005
Cl 0.628 0.317 0.253
Cl 0.889 0.282 0.635
Cl 0.615 0.960 0.516
Cl 0.838 0.896 0.201
Cl 0.842 0.565 0.758
Cl 0.568 0.268 0.633
Cl 0.021 0.090 0.769
Cl 0.236 0.057 0.148
Cl 0.313 0.424 0.894
Na has 6 Cl at 2.74–2.90 Å; Ti has 4 Br/Cl at 2.16–2.31 Å; Al has 4 Cl at 2.07–2.29 Å.
Volume 29.92 Å³/atom. Energy +0.1 meV/atom.
By those neighbours, no two Na share an anion; no two Ti share an anion; the Al polyhedra share corners with one another and form isolated groups. All the bonds between cations and anions together form isolated groups and sheets.

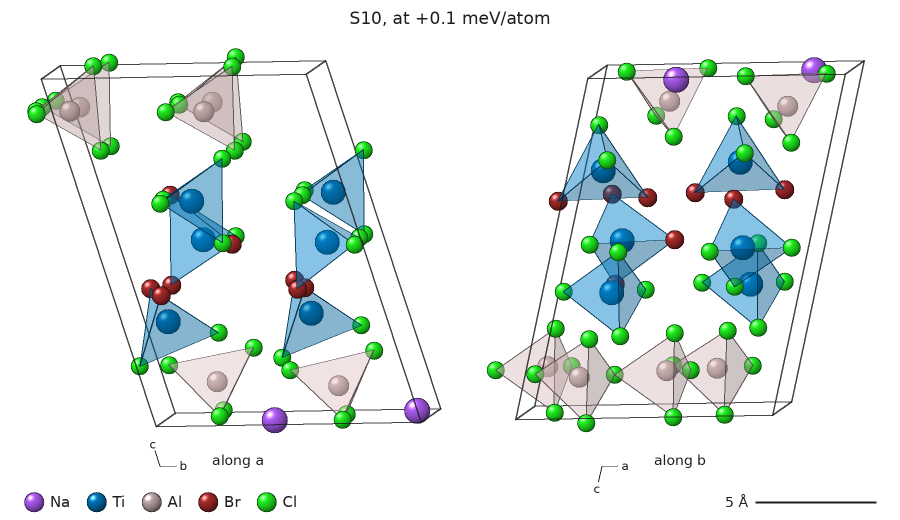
S10, at +0.1 meV/atom, seen along a (left) and along b (right), with its conventional cell outlined. Polyhedra are drawn round Ti and Al, and the bonds of Na are left out.

S11, with 58 atoms in the cell that was calculated:
P1; a 6.461, b 16.548, c 17.955, α 64.8, β 86.8, γ 85.0
Na 0.270 0.313 0.703
Na 0.305 0.804 0.202
Ti 0.067 0.310 0.192
Ti 0.522 0.638 0.002
Ti 0.477 0.417 0.869
Ti 0.033 0.819 0.704
Ti 0.517 0.127 0.506
Ti 0.335 0.870 0.421
Al 0.441 0.522 0.574
Al 0.177 0.443 0.436
Al 0.854 0.623 0.265
Al 0.369 0.025 0.088
Al 0.145 0.951 0.939
Al 0.818 0.132 0.768
Br 0.926 0.197 0.171
Br 0.403 0.263 0.235
Br 0.204 0.521 0.857
Br 0.623 0.371 0.996
Br 0.872 0.337 0.292
Br 0.888 0.704 0.689
Br 0.208 0.017 0.353
Br 0.062 0.779 0.469
Cl 0.098 0.841 0.052
Cl 0.036 0.591 0.181
Cl 0.703 0.614 0.907
Cl 0.531 0.645 0.244
Cl 0.253 0.065 0.958
Cl 0.363 0.300 0.862
Cl 0.922 0.234 0.795
Cl 0.614 0.398 0.604
Cl 0.709 0.475 0.773
Cl 0.541 0.517 0.116
Cl 0.066 0.431 0.078
Cl 0.480 0.142 0.082
Cl 0.646 0.747 0.018
Cl 0.201 0.672 0.965
Cl 0.360 0.417 0.349
Cl 0.181 0.501 0.656
Cl 0.860 0.500 0.389
Cl 0.122 0.337 0.550
Cl 0.008 0.101 0.686
Cl 0.698 0.091 0.417
Cl 0.351 0.777 0.742
Cl 0.496 0.151 0.745
Cl 0.298 0.558 0.449
Cl 0.518 0.832 0.332
Cl 0.969 0.723 0.293
Cl 0.596 0.918 0.104
Cl 0.514 0.014 0.625
Cl 0.028 0.935 0.585
Cl 0.613 0.631 0.549
Cl 0.656 0.237 0.515
Cl 0.201 0.168 0.464
Cl 0.531 0.859 0.519
Cl 0.851 0.850 0.795
Cl 0.333 0.928 0.852
Cl 0.110 0.975 0.167
Cl 0.827 0.007 0.892
Na has 6 Cl at 2.72–2.99 Å; Ti has 4 Br/Cl at 2.16–2.32 Å; Al has 4 Cl at 2.07–2.30 Å.
Volume 29.82 Å³/atom. Energy +0.1 meV/atom.
By those neighbours, no two Na share an anion; no two Ti share an anion; the Al polyhedra share corners with one another and form isolated groups. All the bonds between cations and anions together form isolated groups and sheets.

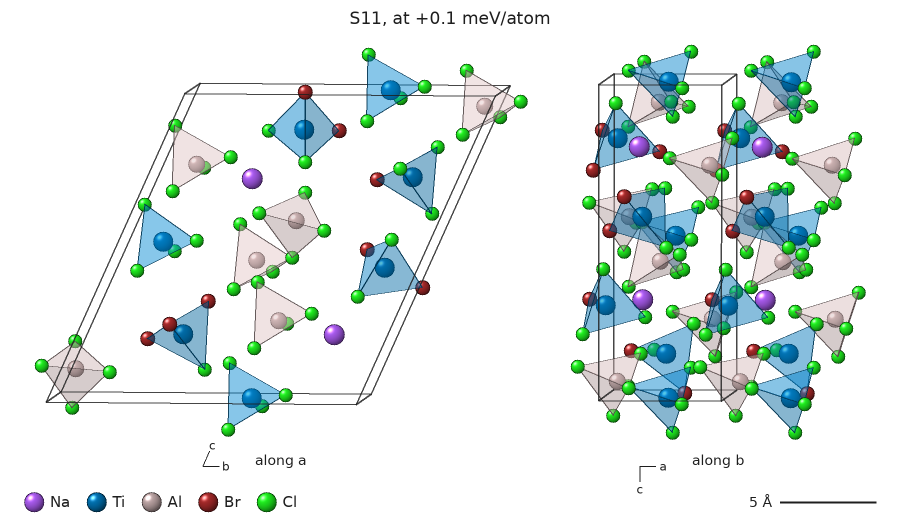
S11, at +0.1 meV/atom, seen along a (left) and along b (right), with its conventional cell outlined. Polyhedra are drawn round Ti and Al, and the bonds of Na are left out.

S12, with 58 atoms in the cell that was calculated:
P1; a 11.163, b 11.515, c 14.507, α 89.5, β 82.6, γ 69.9
Na 0.665 0.933 0.992
Na 0.165 0.434 0.991
Ti 0.526 0.589 0.495
Ti 0.551 0.073 0.365
Ti 0.533 0.000 0.715
Ti 0.027 0.087 0.493
Ti 0.052 0.574 0.364
Ti 0.042 0.494 0.710
Al 0.770 0.163 0.898
Al 0.424 0.582 0.116
Al 0.266 0.091 0.105
Al 0.264 0.669 0.898
Al 0.925 0.081 0.118
Al 0.766 0.591 0.102
Br 0.047 0.976 0.627
Br 0.313 0.713 0.498
Br 0.731 0.920 0.626
Br 0.378 0.980 0.633
Br 0.545 0.475 0.628
Br 0.814 0.211 0.499
Br 0.882 0.479 0.632
Br 0.589 0.454 0.366
Cl 0.840 0.945 0.114
Cl 0.696 0.715 0.216
Cl 0.490 0.198 0.486
Cl 0.446 0.950 0.110
Cl 0.414 0.686 0.986
Cl 0.531 0.898 0.844
Cl 0.255 0.177 0.975
Cl 0.599 0.193 0.991
Cl 0.494 0.194 0.749
Cl 0.430 0.961 0.365
Cl 0.646 0.702 0.489
Cl 0.256 0.805 0.802
Cl 0.537 0.183 0.242
Cl 0.748 0.952 0.367
Cl 0.085 0.960 0.372
Cl 0.362 0.706 0.229
Cl 0.845 0.974 0.853
Cl 0.135 0.974 0.106
Cl 0.341 0.444 0.111
Cl 0.196 0.215 0.219
Cl 0.993 0.699 0.486
Cl 0.946 0.450 0.108
Cl 0.915 0.185 0.988
Cl 0.041 0.389 0.838
Cl 0.756 0.676 0.972
Cl 0.226 0.419 0.624
Cl 0.096 0.695 0.994
Cl 0.004 0.687 0.747
Cl 0.930 0.463 0.365
Cl 0.146 0.202 0.487
Cl 0.766 0.293 0.797
Cl 0.038 0.684 0.241
Cl 0.249 0.452 0.366
Cl 0.863 0.206 0.231
Cl 0.337 0.482 0.849
Cl 0.635 0.475 0.103
Na has 6 Cl at 2.74–2.90 Å; Ti has 4 Br/Cl at 2.16–2.32 Å; Al has 4 Cl at 2.07–2.29 Å.
Volume 29.91 Å³/atom. Energy +0.1 meV/atom.
By those neighbours, no two Na share an anion; no two Ti share an anion; the Al polyhedra share corners with one another and form isolated groups. All the bonds between cations and anions together form isolated groups and sheets.

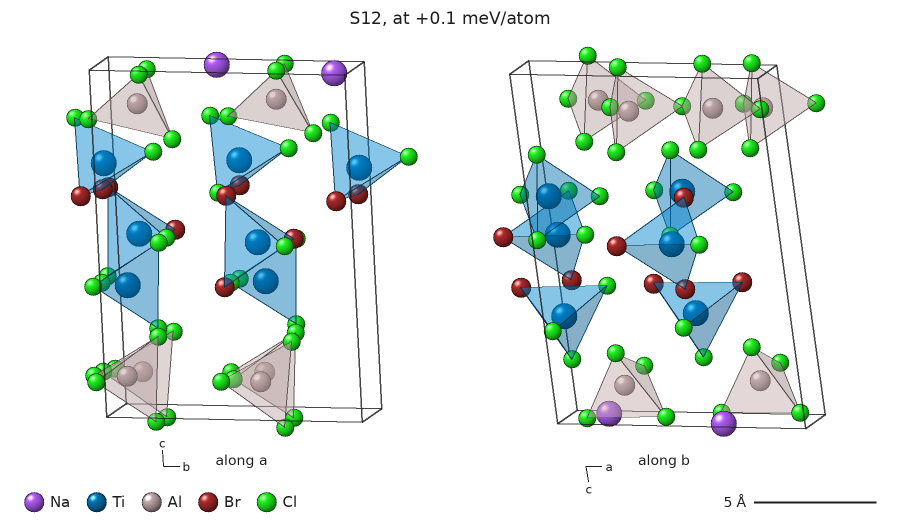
S12, at +0.1 meV/atom, seen along a (left) and along b (right), with its conventional cell outlined. Polyhedra are drawn round Ti and Al, and the bonds of Na are left out.

S13, with 29 atoms in the cell that was calculated:
P1; a 6.525, b 9.294, c 14.429, α 94.5, β 96.0, γ 92.1
Na 0.270 0.396 0.989
Ti 0.064 0.880 0.500
Ti 0.524 0.366 0.366
Ti 0.462 0.464 0.708
Al 0.398 0.063 0.894
Al 0.158 0.989 0.115
Al 0.827 0.637 0.100
Br 0.927 0.972 0.633
Br 0.400 0.971 0.506
Br 0.531 0.613 0.365
Br 0.871 0.953 0.369
Cl 0.106 0.210 0.111
Cl 0.019 0.582 0.215
Cl 0.711 0.307 0.490
Cl 0.506 0.599 0.104
Cl 0.270 0.895 0.984
Cl 0.355 0.567 0.835
Cl 0.923 0.564 0.969
Cl 0.208 0.347 0.624
Cl 0.597 0.203 0.990
Cl 0.698 0.316 0.747
Cl 0.058 0.646 0.495
Cl 0.532 0.936 0.794
Cl 0.649 0.272 0.242
Cl 0.207 0.289 0.368
Cl 0.588 0.631 0.632
Cl 0.344 0.925 0.228
Cl 0.139 0.180 0.849
Cl 0.841 0.884 0.102
Na has 6 Cl at 2.73–2.92 Å; Ti has 4 Br/Cl at 2.16–2.32 Å; Al has 4 Cl at 2.07–2.29 Å.
Volume 29.89 Å³/atom. Energy +0.1 meV/atom.
By those neighbours, no two Na share an anion; no two Ti share an anion; the Al polyhedra share corners with one another and form isolated groups. All the bonds between cations and anions together form isolated groups and sheets.

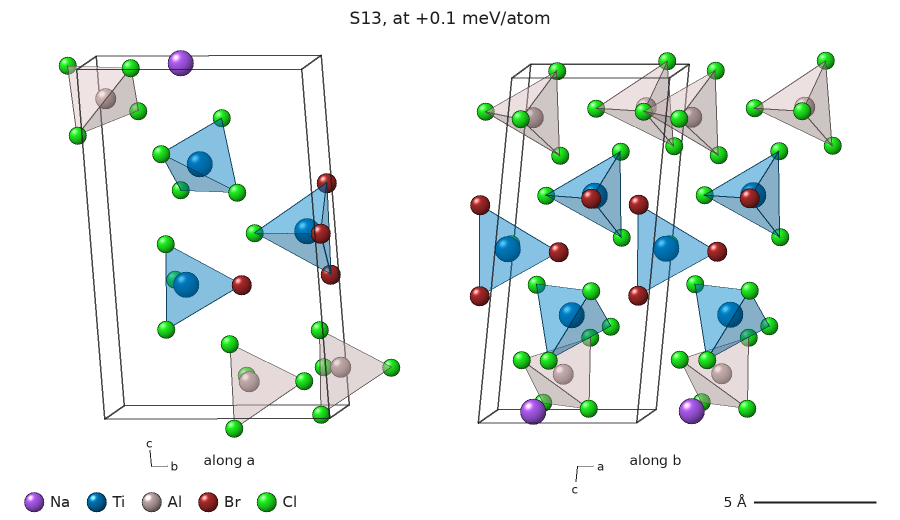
S13, at +0.1 meV/atom, seen along a (left) and along b (right), with its conventional cell outlined. Polyhedra are drawn round Ti and Al, and the bonds of Na are left out.

S14, with 58 atoms in the cell that was calculated:
P1; a 9.295, b 13.049, c 15.240, α 70.5, β 84.6, γ 87.8
Na 0.595 0.636 0.994
Na 0.599 0.139 0.992
Ti 0.110 0.778 0.499
Ti 0.624 0.079 0.367
Ti 0.525 0.880 0.714
Ti 0.117 0.277 0.501
Ti 0.625 0.573 0.367
Ti 0.531 0.372 0.709
Al 0.929 0.744 0.896
Al 0.005 0.019 0.118
Al 0.357 0.361 0.103
Al 0.932 0.251 0.898
Al 0.006 0.519 0.119
Al 0.357 0.860 0.106
Br 0.021 0.143 0.633
Br 0.022 0.944 0.504
Br 0.660 0.787 0.630
Br 0.359 0.778 0.491
Br 0.046 0.246 0.370
Br 0.022 0.643 0.633
Br 0.028 0.443 0.505
Br 0.038 0.745 0.369
Cl 0.785 0.994 0.113
Cl 0.410 0.899 0.220
Cl 0.685 0.108 0.490
Cl 0.396 0.198 0.109
Cl 0.099 0.643 0.988
Cl 0.425 0.763 0.844
Cl 0.433 0.973 0.975
Cl 0.789 0.802 0.987
Cl 0.667 0.985 0.750
Cl 0.392 0.083 0.366
Cl 0.050 0.859 0.790
Cl 0.721 0.203 0.244
Cl 0.702 0.919 0.368
Cl 0.358 0.974 0.633
Cl 0.067 0.055 0.231
Cl 0.815 0.630 0.858
Cl 0.110 0.368 0.104
Cl 0.785 0.495 0.115
Cl 0.412 0.401 0.216
Cl 0.687 0.603 0.490
Cl 0.396 0.697 0.111
Cl 0.100 0.141 0.988
Cl 0.428 0.253 0.836
Cl 0.431 0.474 0.971
Cl 0.651 0.289 0.625
Cl 0.791 0.302 0.993
Cl 0.677 0.471 0.749
Cl 0.392 0.575 0.368
Cl 0.351 0.275 0.497
Cl 0.060 0.369 0.799
Cl 0.718 0.698 0.244
Cl 0.704 0.414 0.369
Cl 0.363 0.472 0.633
Cl 0.070 0.554 0.232
Cl 0.818 0.145 0.851
Cl 0.110 0.867 0.105
Na has 6 Cl at 2.73–2.92 Å; Ti has 4 Br/Cl at 2.16–2.32 Å; Al has 4 Cl at 2.07–2.29 Å.
Volume 29.91 Å³/atom. Energy +0.1 meV/atom.
By those neighbours, no two Na share an anion; no two Ti share an anion; the Al polyhedra share corners with one another and form isolated groups. All the bonds between cations and anions together form isolated groups and sheets.

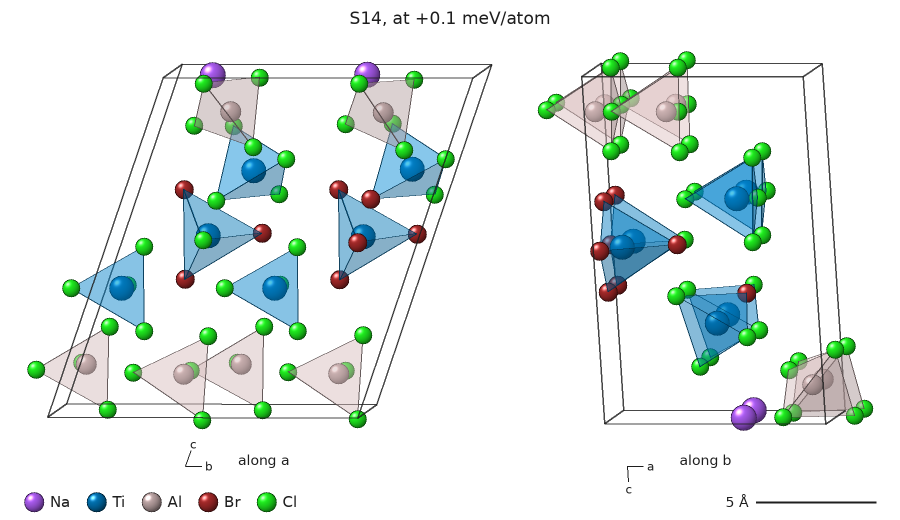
S14, at +0.1 meV/atom, seen along a (left) and along b (right), with its conventional cell outlined. Polyhedra are drawn round Ti and Al, and the bonds of Na are left out.

S15, with 58 atoms in the cell that was calculated:
P1; a 6.487, b 16.490, c 17.932, α 64.8, β 87.1, γ 85.0
Na 0.275 0.315 0.704
Na 0.304 0.804 0.201
Ti 0.058 0.311 0.189
Ti 0.522 0.637 0.004
Ti 0.472 0.416 0.877
Ti 0.026 0.817 0.701
Ti 0.514 0.129 0.504
Ti 0.336 0.869 0.421
Al 0.446 0.523 0.573
Al 0.178 0.444 0.436
Al 0.855 0.624 0.266
Al 0.369 0.026 0.087
Al 0.146 0.951 0.938
Al 0.819 0.132 0.767
Br 0.918 0.198 0.169
Br 0.394 0.264 0.233
Br 0.206 0.525 0.857
Br 0.727 0.475 0.778
Br 0.867 0.338 0.290
Br 0.365 0.772 0.740
Br 0.200 0.015 0.354
Br 0.070 0.775 0.474
Cl 0.099 0.841 0.051
Cl 0.036 0.592 0.182
Cl 0.705 0.612 0.909
Cl 0.532 0.645 0.244
Cl 0.253 0.066 0.957
Cl 0.356 0.301 0.865
Cl 0.926 0.235 0.794
Cl 0.616 0.398 0.604
Cl 0.537 0.516 0.118
Cl 0.055 0.433 0.075
Cl 0.477 0.143 0.081
Cl 0.647 0.746 0.019
Cl 0.204 0.673 0.965
Cl 0.596 0.373 0.998
Cl 0.357 0.417 0.349
Cl 0.189 0.504 0.655
Cl 0.861 0.501 0.390
Cl 0.124 0.338 0.551
Cl 0.888 0.708 0.689
Cl 0.007 0.100 0.684
Cl 0.693 0.093 0.415
Cl 0.498 0.152 0.745
Cl 0.301 0.559 0.449
Cl 0.513 0.831 0.332
Cl 0.969 0.725 0.293
Cl 0.595 0.919 0.104
Cl 0.511 0.015 0.623
Cl 0.021 0.934 0.584
Cl 0.622 0.632 0.548
Cl 0.655 0.238 0.514
Cl 0.198 0.169 0.463
Cl 0.538 0.861 0.517
Cl 0.854 0.848 0.794
Cl 0.334 0.928 0.852
Cl 0.111 0.976 0.166
Cl 0.829 0.007 0.891
Na has 6 Cl at 2.72–2.98 Å; Ti has 4 Br/Cl at 2.16–2.32 Å; Al has 4 Cl at 2.07–2.30 Å.
Volume 29.82 Å³/atom. Energy +0.2 meV/atom.
By those neighbours, no two Na share an anion; no two Ti share an anion; the Al polyhedra share corners with one another and form isolated groups. All the bonds between cations and anions together form isolated groups and sheets.

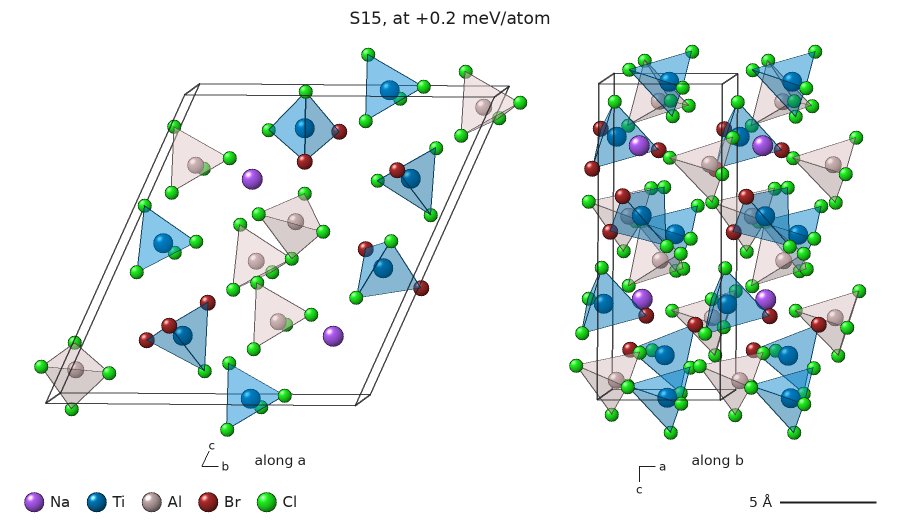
S15, at +0.2 meV/atom, seen along a (left) and along b (right), with its conventional cell outlined. Polyhedra are drawn round Ti and Al, and the bonds of Na are left out.

S16, with 58 atoms in the cell that was calculated:
P1; a 11.153, b 11.519, c 14.525, α 89.6, β 82.7, γ 69.6
Na 0.667 0.932 0.992
Na 0.166 0.434 0.989
Ti 0.526 0.584 0.497
Ti 0.556 0.075 0.366
Ti 0.530 0.002 0.716
Ti 0.020 0.092 0.490
Ti 0.052 0.574 0.364
Ti 0.043 0.493 0.710
Al 0.770 0.162 0.898
Al 0.424 0.582 0.116
Al 0.267 0.091 0.104
Al 0.261 0.671 0.899
Al 0.926 0.082 0.118
Al 0.767 0.590 0.101
Br 0.038 0.983 0.626
Br 0.312 0.710 0.504
Br 0.727 0.922 0.626
Br 0.427 0.957 0.367
Br 0.371 0.986 0.636
Br 0.550 0.465 0.627
Br 0.883 0.477 0.631
Br 0.589 0.455 0.365
Cl 0.840 0.946 0.114
Cl 0.698 0.715 0.215
Cl 0.495 0.199 0.488
Cl 0.448 0.950 0.108
Cl 0.413 0.687 0.986
Cl 0.531 0.896 0.843
Cl 0.255 0.176 0.973
Cl 0.599 0.193 0.991
Cl 0.491 0.195 0.753
Cl 0.645 0.699 0.494
Cl 0.251 0.810 0.804
Cl 0.539 0.185 0.243
Cl 0.754 0.952 0.367
Cl 0.083 0.960 0.372
Cl 0.362 0.706 0.229
Cl 0.846 0.973 0.854
Cl 0.137 0.974 0.106
Cl 0.341 0.444 0.111
Cl 0.198 0.215 0.217
Cl 0.991 0.699 0.486
Cl 0.820 0.209 0.491
Cl 0.948 0.449 0.107
Cl 0.916 0.185 0.988
Cl 0.040 0.389 0.838
Cl 0.756 0.675 0.970
Cl 0.227 0.415 0.624
Cl 0.094 0.695 0.995
Cl 0.004 0.686 0.745
Cl 0.928 0.465 0.364
Cl 0.140 0.204 0.486
Cl 0.767 0.292 0.797
Cl 0.038 0.685 0.242
Cl 0.249 0.451 0.367
Cl 0.865 0.207 0.230
Cl 0.335 0.485 0.847
Cl 0.636 0.475 0.102
Na has 6 Cl at 2.74–2.90 Å; Ti has 4 Br/Cl at 2.16–2.31 Å; Al has 4 Cl at 2.07–2.29 Å.
Volume 29.90 Å³/atom. Energy +0.2 meV/atom.
By those neighbours, no two Na share an anion; no two Ti share an anion; the Al polyhedra share corners with one another and form isolated groups. All the bonds between cations and anions together form isolated groups and sheets.

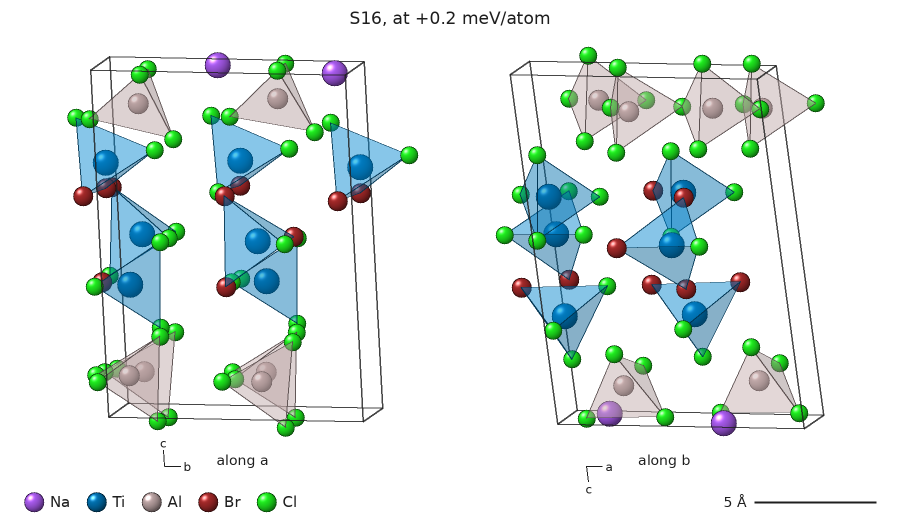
S16, at +0.2 meV/atom, seen along a (left) and along b (right), with its conventional cell outlined. Polyhedra are drawn round Ti and Al, and the bonds of Na are left out.

S370, with 58 atoms in the cell that was calculated:
P1; a 9.418, b 13.074, c 15.372, α 70.1, β 77.2, γ 84.0
Na 0.636 0.640 0.979
Na 0.635 0.140 0.979
Ti 0.035 0.744 0.505
Ti 0.621 0.127 0.359
Ti 0.515 0.928 0.724
Ti 0.036 0.244 0.504
Ti 0.621 0.627 0.359
Ti 0.513 0.428 0.725
Al 0.978 0.732 0.870
Al 0.022 0.019 0.103
Al 0.372 0.349 0.112
Al 0.976 0.231 0.869
Al 0.022 0.520 0.104
Al 0.371 0.848 0.112
Br 0.557 0.235 0.455
Br 0.760 0.958 0.695
Br 0.386 0.081 0.745
Br 0.012 0.234 0.361
Br 0.556 0.735 0.455
Br 0.758 0.457 0.697
Br 0.384 0.581 0.745
Br 0.011 0.735 0.361
Cl 0.802 0.000 0.105
Cl 0.821 0.740 0.594
Cl 0.380 0.374 0.237
Cl 0.139 0.893 0.484
Cl 0.420 0.188 0.109
Cl 0.133 0.635 0.967
Cl 0.463 0.783 0.850
Cl 0.476 0.968 0.988
Cl 0.463 0.900 0.605
Cl 0.824 0.805 0.956
Cl 0.427 0.057 0.354
Cl 0.165 0.105 0.573
Cl 0.117 0.835 0.756
Cl 0.729 0.222 0.218
Cl 0.770 0.996 0.418
Cl 0.072 0.061 0.211
Cl 0.873 0.616 0.841
Cl 0.133 0.364 0.095
Cl 0.803 0.501 0.106
Cl 0.822 0.241 0.593
Cl 0.380 0.874 0.237
Cl 0.140 0.394 0.482
Cl 0.420 0.688 0.109
Cl 0.132 0.133 0.965
Cl 0.460 0.283 0.851
Cl 0.477 0.468 0.987
Cl 0.462 0.399 0.605
Cl 0.825 0.305 0.956
Cl 0.428 0.557 0.353
Cl 0.164 0.604 0.573
Cl 0.115 0.333 0.755
Cl 0.729 0.722 0.218
Cl 0.770 0.497 0.419
Cl 0.071 0.560 0.212
Cl 0.870 0.115 0.840
Cl 0.132 0.862 0.096
Na has 6 Cl at 2.70–2.89 Å; Ti has 4 Br/Cl at 2.16–2.31 Å; Al has 4 Cl at 2.06–2.30 Å.
Volume 29.90 Å³/atom. Energy +2.1 meV/atom.
By those neighbours, no two Na share an anion; no two Ti share an anion; the Al polyhedra share corners with one another and form isolated groups. All the bonds between cations and anions together form isolated groups and sheets.

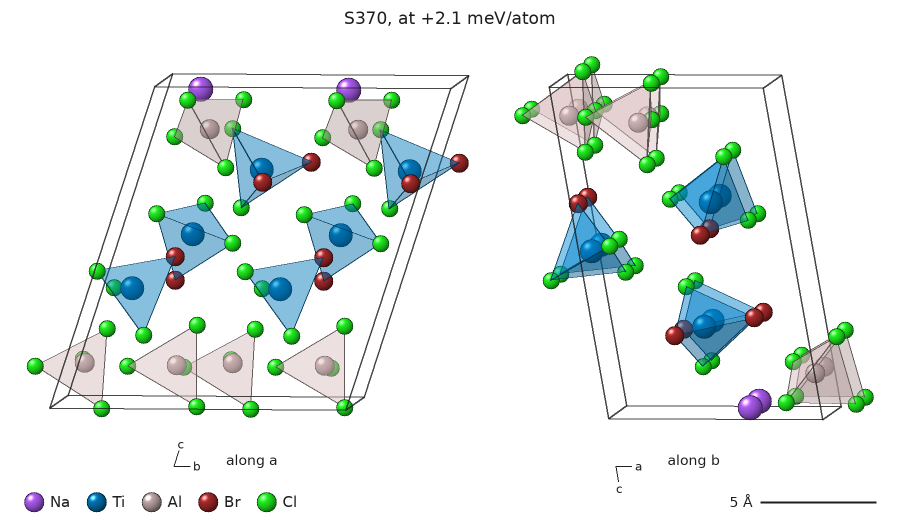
S370, at +2.1 meV/atom, seen along a (left) and along b (right), with its conventional cell outlined. Polyhedra are drawn round Ti and Al, and the bonds of Na are left out.

S376, with 29 atoms in the cell that was calculated:
P1; a 6.565, b 9.547, c 14.336, α 101.0, β 96.9, γ 97.4
Na 0.228 0.351 0.974
Ti 0.032 0.966 0.511
Ti 0.625 0.373 0.354
Ti 0.564 0.517 0.730
Al 0.303 0.015 0.865
Al 0.158 0.969 0.106
Al 0.802 0.622 0.106
Br 0.933 0.439 0.459
Br 0.318 0.862 0.474
Br 0.692 0.302 0.708
Br 0.845 0.994 0.369
Cl 0.128 0.186 0.112
Cl 0.129 0.176 0.607
Cl 0.978 0.617 0.236
Cl 0.476 0.577 0.097
Cl 0.261 0.865 0.970
Cl 0.320 0.509 0.823
Cl 0.907 0.511 0.982
Cl 0.431 0.549 0.592
Cl 0.540 0.183 0.942
Cl 0.484 0.562 0.341
Cl 0.837 0.827 0.578
Cl 0.378 0.884 0.744
Cl 0.678 0.260 0.214
Cl 0.413 0.229 0.411
Cl 0.817 0.691 0.791
Cl 0.343 0.917 0.217
Cl 0.020 0.098 0.846
Cl 0.832 0.857 0.088
Na has 6 Cl at 2.72–2.94 Å; Ti has 4 Br/Cl at 2.16–2.32 Å; Al has 4 Cl at 2.06–2.30 Å.
Volume 29.83 Å³/atom. Energy +2.1 meV/atom.
By those neighbours, no two Na share an anion; no two Ti share an anion; the Al polyhedra share corners with one another and form isolated groups. All the bonds between cations and anions together form isolated groups and sheets.

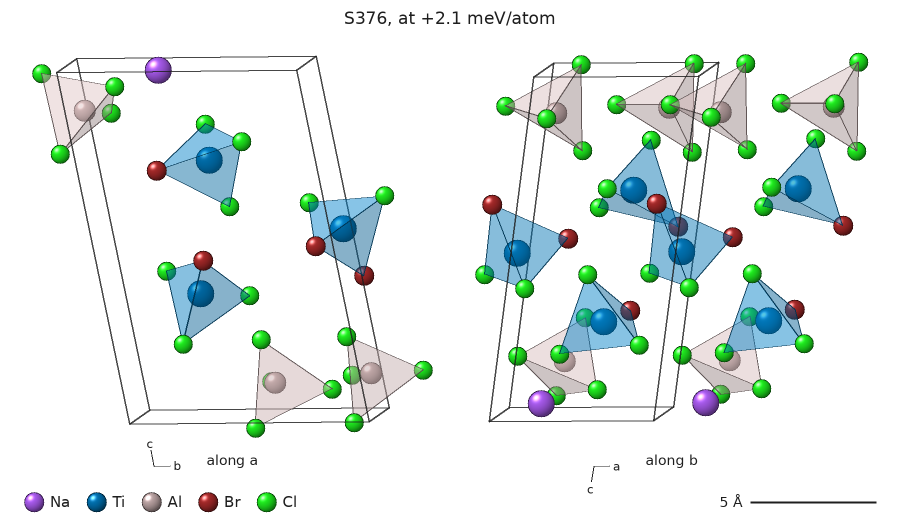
S376, at +2.1 meV/atom, seen along a (left) and along b (right), with its conventional cell outlined. Polyhedra are drawn round Ti and Al, and the bonds of Na are left out.

S434, with 58 atoms in the cell that was calculated:
P1; a 9.340, b 13.083, c 15.661, α 71.3, β 74.9, γ 83.7
Na 0.635 0.651 0.971
Na 0.596 0.136 0.986
Ti 0.038 0.705 0.521
Ti 0.648 0.120 0.354
Ti 0.548 0.922 0.705
Ti 0.074 0.239 0.494
Ti 0.648 0.630 0.385
Ti 0.479 0.414 0.748
Al 0.985 0.753 0.876
Al 0.998 0.016 0.071
Al 0.379 0.369 0.106
Al 0.947 0.193 0.847
Al 0.012 0.530 0.096
Al 0.347 0.858 0.106
Br 0.582 0.219 0.458
Br 0.800 0.945 0.664
Br 0.433 0.079 0.728
Br 0.056 0.225 0.353
Br 0.460 0.678 0.495
Br 0.725 0.443 0.731
Br 0.342 0.568 0.760
Br 0.122 0.685 0.375
Cl 0.768 0.997 0.106
Cl 0.798 0.725 0.554
Cl 0.377 0.416 0.221
Cl 0.132 0.847 0.527
Cl 0.424 0.202 0.125
Cl 0.135 0.653 0.970
Cl 0.492 0.783 0.833
Cl 0.432 0.974 0.977
Cl 0.479 0.892 0.594
Cl 0.813 0.812 0.968
Cl 0.452 0.044 0.356
Cl 0.190 0.097 0.563
Cl 0.128 0.867 0.774
Cl 0.737 0.228 0.217
Cl 0.814 0.996 0.393
Cl 0.088 0.113 0.124
Cl 0.896 0.644 0.830
Cl 0.144 0.382 0.084
Cl 0.803 0.504 0.083
Cl 0.853 0.246 0.580
Cl 0.377 0.896 0.219
Cl 0.195 0.383 0.468
Cl 0.408 0.698 0.104
Cl 0.087 0.055 0.919
Cl 0.398 0.275 0.871
Cl 0.502 0.469 0.977
Cl 0.460 0.379 0.625
Cl 0.849 0.270 0.949
Cl 0.552 0.562 0.305
Cl 0.094 0.559 0.622
Cl 0.099 0.279 0.729
Cl 0.769 0.773 0.298
Cl 0.793 0.508 0.455
Cl 0.023 0.567 0.214
Cl 0.780 0.114 0.824
Cl 0.099 0.851 0.116
Na has 6 Cl at 2.67–2.98 Å; Ti has 4 Br/Cl at 2.16–2.32 Å; Al has 4 Cl at 2.07–2.29 Å.
Volume 30.16 Å³/atom. Energy +2.4 meV/atom.
By those neighbours, no two Na share an anion; no two Ti share an anion; the Al polyhedra share corners with one another and form isolated groups. All the bonds between cations and anions together form isolated groups and sheets.

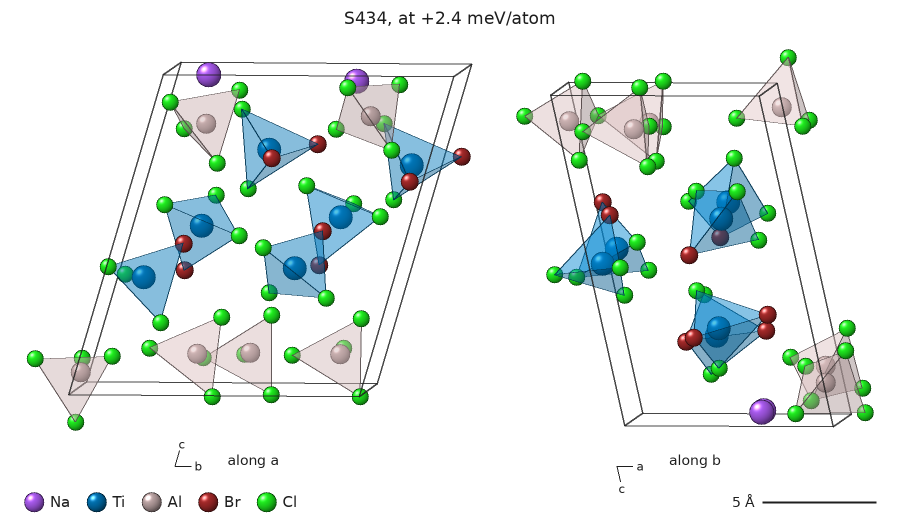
S434, at +2.4 meV/atom, seen along a (left) and along b (right), with its conventional cell outlined. Polyhedra are drawn round Ti and Al, and the bonds of Na are left out.

The lowest state's formation energy from the elements is -1.599 eV per atom. It lies at +30.0 meV/atom against the lowest mixture of the competing phases that were tried.
